# Band edges against the vacuum: TiRe6Si2O18, polymorph S1

The nominal charges in TiRe6Si2O18 are Ti +4, Re +4, Si +4 and O -2.

## Set-up

The slabs are cut from polymorph S1, as DFT relaxed it. The slabs are those of the surface energies, with the same indices.

A crystal's levels have no zero of their own, so a slab ties them to the vacuum. A thin slab's own levels are moved by its faces and by confinement, so the crystal's edges are carried into it instead, by the potential at the cores of the atoms in its middle. The ionisation energy runs from the valence top to the vacuum, and the electron affinity from the conduction bottom. Both depend on the face, through its dipole.

## The crystal

In r²SCAN+rVV10 on a 6×6×2 mesh, VASP printed the potential at each atom's core, and the levels at the k-points of the two edges:

```
 average (electrostatic) potential at core
       1-115.8481       2-115.8735       3-115.9114       4-115.9112       5-115.8733
       6-115.8481       7-115.8733       8-115.9112       9-115.8483      10-115.9114
      11-115.8735      12-115.9114      13-115.8483      14-115.8735      15-115.8483
      16-115.9114      17-115.8483      18-115.8735      19 -83.9186      20 -83.9186
      21-101.5680      22 -96.9589      23 -96.9419      24 -96.9419      25 -96.9419
      26 -96.9589      27 -96.9419

 k-point     8 :       0.0000    0.0000    0.5000
  band No.  band energies     occupation 
    107       8.7112      2.00000
    108       8.7517      2.00000
    109       9.3651      1.99999
    110       9.5579      0.00000
    111       9.5580      0.00000
    112      10.3768      0.00000
```

The highest filled level is 9.365 eV and the lowest empty one 9.558, on the crystal's own zero. The band structure of this state, which has more k-points and is given with its DFT results, found its top 0.001 eV above the mesh's, so at 9.366 eV, and a gap of 0.195.

## The (103) face

The slab has 81 atoms in 3 repeats of the crystal, and as cut is 9.0 Å thick. No thicker one was run in DFT.

This is VASP's electrostatic energy of an electron, averaged over planes, on the slab's own zero. Each pair is a height above the slab's middle in Å and the energy in eV.

```
−11.35 5.711; −10.85 5.711; −10.35 5.711; −9.85 5.711; −9.35 5.712; −8.85 5.712; −8.35 5.713; −7.85 5.713; −7.35 5.714; −6.85 5.713; −6.35 5.706; −5.85 5.661; −5.35 5.384; −4.85 3.491; −4.35 −0.912; −3.85 −7.475; −3.35 −14.685; −2.85 −15.728; −2.35 −9.191; −1.85 −3.593; −1.35 −3.935; −0.85 −7.312; −0.35 −13.896; 0.15 −15.312; 0.65 −10.164; 1.15 −4.377; 1.65 −3.709; 2.15 −6.184; 2.65 −13.823; 3.15 −16.191; 3.65 −10.970; 4.15 −2.815; 4.65 1.635; 5.15 5.042; 5.65 5.606; 6.15 5.697; 6.65 5.712; 7.15 5.714; 7.65 5.714; 8.15 5.713; 8.65 5.712; 9.15 5.712; 9.65 5.711; 10.15 5.711; 10.65 5.711; 11.15 5.711
```

The vacuum level, read 1.5 Å from the cell's edge, is 5.711 eV. It changes by 0.000 eV over the next 0.7 Å inward.

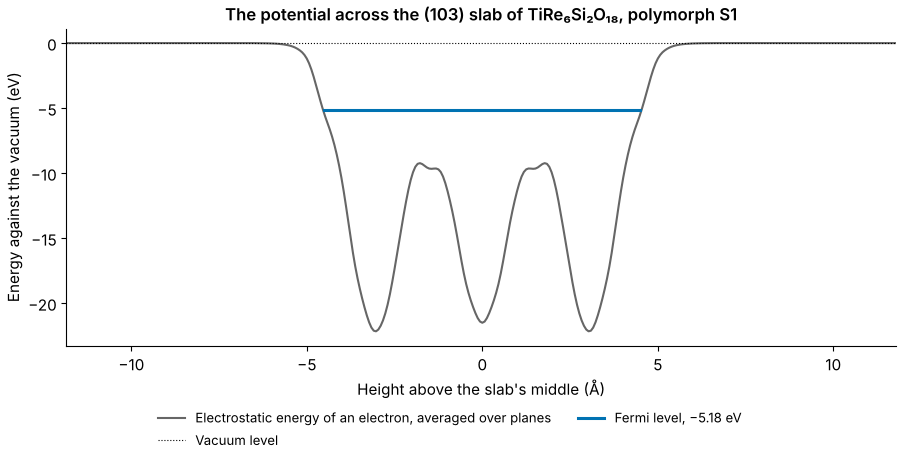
The potential across the (103) slab in r²SCAN+rVV10, with its Fermi level.

At each point of the relaxation the driver returned the mean vacuum level and the held cores' mean potential, in eV.

| Point | Vacuum | Cores | Difference |
| --- | --- | --- | --- |
| 1 | 5.691 | −118.928 | 124.619 |
| 2 | 5.711 | −118.960 | 124.671 |

```
 E-fermi :   0.5300     XC(G=0):  -5.6565     alpha+bet : -6.0148
```

The slab's Fermi level is 0.530 eV, so its work function is 5.18 eV. The crystal has a gap and this slab has none, so the face's own states hold the Fermi level, and it gives no band edges.

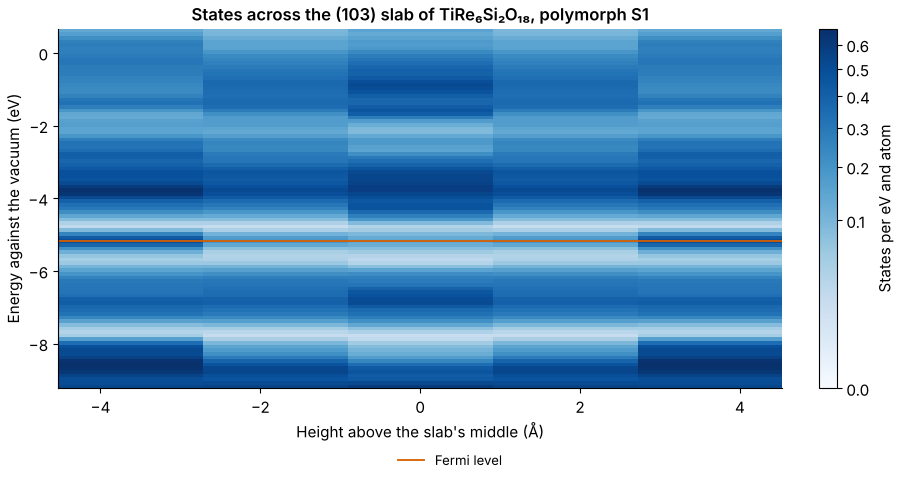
The density of states in slices across the (103) slab in r²SCAN+rVV10, counting only what lies within the atoms' spheres, with each atom shared between its two nearest slices. It comes from a 5×2×1 mesh with each level broadened by a Gaussian of 0.1 eV, so edges are blurred and a wide band can show false dips. The colour scale is stretched at its low end, so that faint states show.

## The (102) face

The slab has 81 atoms in 3 repeats of the crystal, and as cut is 10.5 Å thick. No thicker one was run in DFT.

This is VASP's electrostatic energy of an electron, averaged over planes, on the slab's own zero. Each pair is a height above the slab's middle in Å and the energy in eV.

```
−12.10 6.199; −11.60 6.199; −11.10 6.199; −10.60 6.200; −10.10 6.200; −9.60 6.200; −9.10 6.200; −8.60 6.200; −8.10 6.199; −7.60 6.197; −7.10 6.182; −6.60 6.084; −6.10 5.438; −5.60 1.423; −5.10 −2.255; −4.60 −5.344; −4.10 −10.239; −3.60 −6.837; −3.10 −10.732; −2.60 −8.828; −2.10 −7.388; −1.60 −9.486; −1.10 −6.835; −0.60 −11.032; −0.10 −7.005; 0.40 −10.046; 0.90 −8.747; 1.40 −7.816; 1.90 −9.171; 2.40 −6.928; 2.90 −11.446; 3.40 −7.576; 3.90 −9.163; 4.40 −8.114; 4.90 −2.791; 5.40 −0.678; 5.90 4.521; 6.40 5.957; 6.90 6.162; 7.40 6.194; 7.90 6.199; 8.40 6.200; 8.90 6.200; 9.40 6.200; 9.90 6.200; 10.40 6.200; 10.90 6.200; 11.40 6.199; 11.90 6.199
```

The vacuum level, read 1.5 Å from the cell's edge, is 6.200 eV. It changes by 0.000 eV over the next 0.7 Å inward.

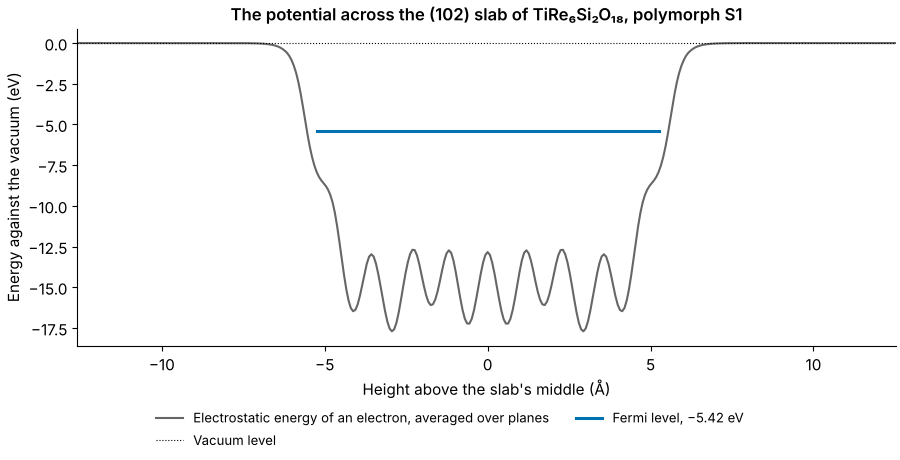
The potential across the (102) slab in r²SCAN+rVV10, with its Fermi level.

At each point of the relaxation the driver returned the mean vacuum level and the held cores' mean potential, in eV.

| Point | Vacuum | Cores | Difference |
| --- | --- | --- | --- |
| 1 | 6.165 | −118.830 | 124.995 |
| 2 | 6.199 | −118.880 | 125.079 |
| 3 | 6.200 | −118.881 | 125.081 |

```
 E-fermi :   0.7770     XC(G=0):  -6.0499     alpha+bet : -6.4748
```

The slab's Fermi level is 0.777 eV, so its work function is 5.42 eV. The crystal has a gap and this slab has none, so the face's own states hold the Fermi level, and it gives no band edges.

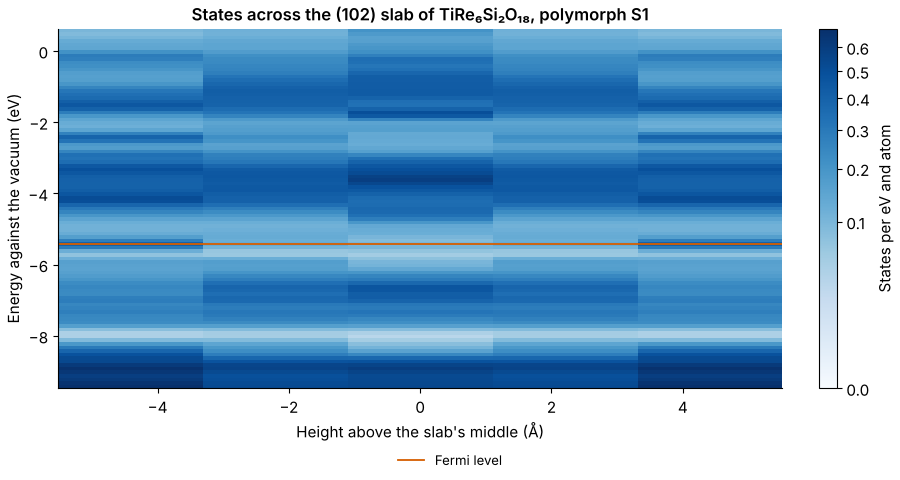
The density of states in slices across the (102) slab in r²SCAN+rVV10, counting only what lies within the atoms' spheres, with each atom shared between its two nearest slices. It comes from a 5×2×1 mesh with each level broadened by a Gaussian of 0.1 eV, so edges are blurred and a wide band can show false dips. The colour scale is stretched at its low end, so that faint states show.

## The (001) face

The slab has 54 atoms in 1 repeat of the crystal, and as cut is 13.9 Å thick. No thicker one was run in DFT.

This is VASP's electrostatic energy of an electron, averaged over planes, on the slab's own zero. Each pair is a height above the slab's middle in Å and the energy in eV.

```
−13.81 7.421; −13.31 7.421; −12.81 7.422; −12.31 7.423; −11.81 7.424; −11.31 7.425; −10.81 7.426; −10.31 7.427; −9.81 7.426; −9.31 7.420; −8.81 7.393; −8.31 7.280; −7.81 6.859; −7.31 5.410; −6.81 2.118; −6.31 −4.469; −5.81 −11.323; −5.31 −8.575; −4.81 −16.083; −4.31 −11.745; −3.81 −8.716; −3.31 −9.180; −2.81 −2.110; −2.31 −3.065; −1.81 −4.289; −1.31 −11.788; −0.81 −8.229; −0.31 −15.946; 0.19 −11.868; 0.69 −7.400; 1.19 −9.759; 1.69 −0.451; 2.19 −3.541; 2.69 −1.035; 3.19 −5.328; 3.69 −9.995; 4.19 −9.093; 4.69 −16.208; 5.19 −11.096; 5.69 −9.300; 6.19 −8.108; 6.69 1.393; 7.19 4.960; 7.69 6.894; 8.19 7.449; 8.69 7.602; 9.19 7.639; 9.69 7.647; 10.19 7.647; 10.69 7.645; 11.19 7.642; 11.69 7.640; 12.19 7.638; 12.69 7.636; 13.19 7.635; 13.69 7.635
```

The vacuum level, read 1.5 Å from the cell's edge, is 7.422 eV below the slab and 7.636 above it. It changes by 0.002 eV over the next 0.7 Å inward.

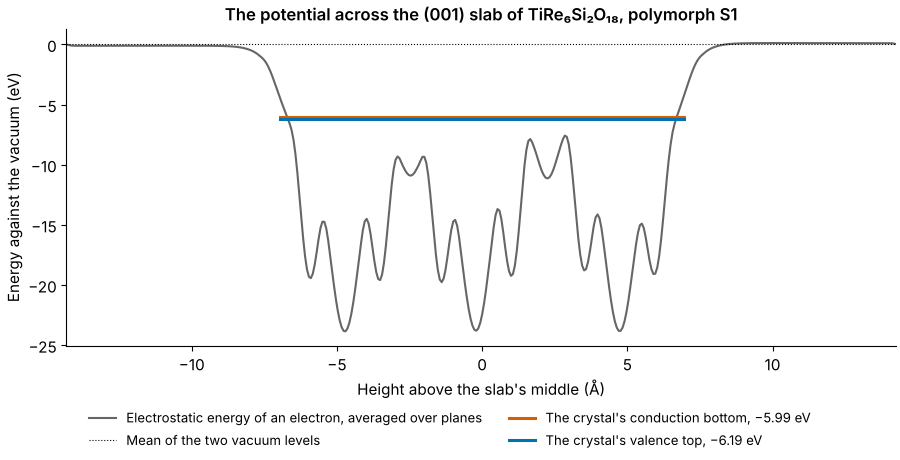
The potential across the (001) slab in r²SCAN+rVV10, with the crystal's band edges placed on it. The step at the cell's edge is the dipole correction.

VASP printed the potential at each atom's core, and the levels at the k-points of the slab's highest filled one and its lowest empty one:

```
 average (electrostatic) potential at core
       1-124.3413       2-123.5161       3-122.7421       4-123.5161       5-124.3413
       6-124.7327       7-123.7928       8-124.0477       9-124.1221      10-124.0477
      11-123.7928      12-123.2872      13-123.8764      14-123.8999      15-123.9074
      16-123.8744      17-123.9074      18-123.8999      19-123.8721      20-123.9047
      21-123.8970      22-123.9047      23-123.8721      24-123.8688      25-123.6198
      26-123.1808      27-124.0691      28-124.0691      29-124.0222      30-123.6199
      31-123.4969      32-124.1183      33-124.6023      34-124.1183      35-123.4969
      36-122.6892      37 -91.6205      38 -91.8872      39 -91.8992      40 -91.3150
      41-109.6482      42-109.5224      43-105.0893      44-104.8834      45-104.8834
      46-105.0893      47-104.9671      48-104.9681      49-104.9681      50-104.9671
      51-104.7674      52-105.0645      53-105.0645      54-104.7674

 k-point     1 :       0.0000    0.0000    0.0000
  band No.  band energies     occupation 
    216       1.0252      2.00000
    217       1.1807      2.00000
    218       1.2727      2.00000
    219       1.6724      0.00000
    220       1.6986      0.00000
    221       1.9826      0.00000

 k-point     3 :       0.4000    0.0000    0.0000
  band No.  band energies     occupation 
    216       0.8159      2.00000
    217       0.8551      2.00000
    218       1.1190      2.00000
    219       1.4972      0.00000
    220       1.8438      0.00000
    221       2.1463      0.00000
```

The potential at each atom's core, in eV, is compared with that at the same site of the crystal. The atoms marked as inner give the shift between the two zeros, and the others show how far the face's influence reaches.

| Atom | Height (Å) | In the slab | In the crystal | Shift | Inner |
| --- | --- | --- | --- | --- | --- |
| Si 37 | −6.67 | −91.621 | −83.919 | −7.702 |  |
| O 1 | −6.02 | −124.341 | −115.911 | −8.430 |  |
| O 5 | −6.02 | −124.341 | −115.911 | −8.430 |  |
| O 2 | −5.95 | −123.516 | −115.911 | −7.605 |  |
| O 4 | −5.95 | −123.516 | −115.911 | −7.605 |  |
| O 3 | −5.93 | −122.742 | −115.911 | −6.831 |  |
| O 6 | −5.84 | −124.733 | −115.911 | −8.821 |  |
| Re 44 | −4.75 | −104.883 | −96.959 | −7.924 |  |
| Re 45 | −4.75 | −104.883 | −96.959 | −7.924 |  |
| Re 43 | −4.70 | −105.089 | −96.959 | −8.130 |  |
| Re 46 | −4.70 | −105.089 | −96.959 | −8.130 |  |
| O 12 | −3.58 | −123.287 | −115.911 | −7.376 |  |
| O 7 | −3.49 | −123.793 | −115.911 | −7.882 |  |
| O 11 | −3.49 | −123.793 | −115.911 | −7.881 |  |
| O 9 | −3.49 | −124.122 | −115.911 | −8.211 |  |
| O 8 | −3.48 | −124.048 | −115.911 | −8.136 |  |
| O 10 | −3.48 | −124.048 | −115.911 | −8.137 |  |
| Si 38 | −2.47 | −91.887 | −83.919 | −7.969 | yes |
| Si 39 | −2.47 | −91.899 | −83.919 | −7.981 | yes |
| O 13 | −1.43 | −123.876 | −115.874 | −8.003 | yes |
| O 14 | −1.43 | −123.900 | −115.873 | −8.027 | yes |
| O 15 | −1.43 | −123.907 | −115.874 | −8.034 | yes |
| O 16 | −1.43 | −123.874 | −115.874 | −8.001 | yes |
| O 17 | −1.43 | −123.907 | −115.873 | −8.034 | yes |
| O 18 | −1.43 | −123.900 | −115.874 | −8.026 | yes |
| Re 47 | −0.21 | −104.967 | −96.942 | −8.025 | yes |
| Re 48 | −0.21 | −104.968 | −96.942 | −8.026 | yes |
| Re 49 | −0.21 | −104.968 | −96.942 | −8.026 | yes |
| Re 50 | −0.21 | −104.967 | −96.942 | −8.025 | yes |
| O 19 | 1.04 | −123.872 | −115.848 | −8.024 | yes |
| O 20 | 1.04 | −123.905 | −115.848 | −8.056 | yes |
| O 21 | 1.04 | −123.897 | −115.848 | −8.049 | yes |
| O 22 | 1.04 | −123.905 | −115.848 | −8.057 | yes |
| O 23 | 1.04 | −123.872 | −115.848 | −8.024 | yes |
| O 24 | 1.04 | −123.869 | −115.848 | −8.020 | yes |
| Ti 41 | 2.25 | −109.648 | −101.568 | −8.080 | yes |
| Ti 42 | 2.25 | −109.522 | −101.568 | −7.954 | yes |
| O 29 | 3.46 | −124.022 | −115.848 | −8.174 |  |
| O 25 | 3.46 | −123.620 | −115.848 | −7.772 |  |
| O 30 | 3.46 | −123.620 | −115.848 | −7.772 |  |
| O 27 | 3.46 | −124.069 | −115.848 | −8.221 |  |
| O 28 | 3.46 | −124.069 | −115.848 | −8.221 |  |
| O 26 | 3.66 | −123.181 | −115.848 | −7.333 |  |
| Re 52 | 4.71 | −105.064 | −96.942 | −8.123 |  |
| Re 53 | 4.71 | −105.064 | −96.942 | −8.123 |  |
| Re 51 | 4.76 | −104.767 | −96.942 | −7.825 |  |
| Re 54 | 4.76 | −104.767 | −96.942 | −7.825 |  |
| O 33 | 5.77 | −124.602 | −115.874 | −8.729 |  |
| O 36 | 5.94 | −122.689 | −115.874 | −6.816 |  |
| O 31 | 5.96 | −123.497 | −115.873 | −7.624 |  |
| O 35 | 5.96 | −123.497 | −115.874 | −7.623 |  |
| O 32 | 6.05 | −124.118 | −115.874 | −8.245 |  |
| O 34 | 6.05 | −124.118 | −115.873 | −8.245 |  |
| Si 40 | 6.65 | −91.315 | −83.919 | −7.396 |  |

The 20 inner atoms' mean shift is −8.022 eV, with a scatter of 0.027 about a slope that, if it went on, would drop 0.06 eV from the middle to a side.

So the crystal's valence top lies at 9.366 + (−8.022) = 1.344 eV on the slab's zero. The ionisation energy is 7.529 − (1.344) = 6.185 eV, as the mean of 6.08 below and 6.29 above. The electron affinity is that less the gap, 6.185 − 0.195 = 5.990 eV.

To test the mesh, the slab's starting geometry is run on 5×3×1 and on 7×4×1. The cores' potentials and the planar averages, on each in turn:

```
 average (electrostatic) potential at core
       1-124.0650       2-123.3395       3-122.9681       4-123.3395       5-124.0650
       6-124.3282       7-123.5739       8-123.5646       9-123.7943      10-123.5646
      11-123.5739      12-123.3368      13-123.6643      14-123.6713      15-123.6604
      16-123.6711      17-123.6604      18-123.6713      19-123.6410      20-123.6147
      21-123.6224      22-123.6147      23-123.6410      24-123.6417      25-123.5321
      26-123.3153      27-123.5260      28-123.5260      29-123.7584      30-123.5321
      31-123.3965      32-124.0768      33-124.3339      34-124.0768      35-123.3964
      36-123.0693      37 -91.4897      38 -91.6347      39 -91.5715      40 -91.4624
      41-109.2148      42-109.3131      43-104.8689      44-104.8323      45-104.8323
      46-104.8689      47-104.7511      48-104.7627      49-104.7627      50-104.7511
      51-104.8762      52-104.8554      53-104.8554      54-104.8762

−12.81 7.387; −11.31 7.385; −9.81 7.380; −8.31 7.146; −6.81 1.964; −5.31 −8.531; −3.81 −7.864; −2.31 −2.797; −0.81 −8.006; 0.69 −7.156; 2.19 −3.230; 3.69 −8.892; 5.19 −10.898; 6.69 1.644; 8.19 6.971; 9.69 7.303; 11.19 7.312; 12.69 7.315

 average (electrostatic) potential at core
       1-124.0546       2-123.3314       3-122.9612       4-123.3314       5-124.0546
       6-124.3196       7-123.5664       8-123.5578       9-123.7874      10-123.5578
      11-123.5664      12-123.3250      13-123.6629      14-123.6703      15-123.6585
      16-123.6663      17-123.6585      18-123.6703      19-123.6406      20-123.6125
      21-123.6203      22-123.6125      23-123.6406      24-123.6413      25-123.5288
      26-123.3166      27-123.5258      28-123.5258      29-123.7584      30-123.5288
      31-123.4001      32-124.0828      33-124.3458      34-124.0828      35-123.4001
      36-123.0646      37 -91.4749      38 -91.6300      39 -91.5653      40 -91.4749
      41-109.2148      42-109.3118      43-104.8602      44-104.8246      45-104.8246
      46-104.8602      47-104.7497      48-104.7617      49-104.7617      50-104.7497
      51-104.8780      52-104.8589      53-104.8589      54-104.8780

−12.81 7.394; −11.31 7.393; −9.81 7.388; −8.31 7.154; −6.81 1.972; −5.31 −8.522; −3.81 −7.856; −2.31 −2.792; −0.81 −8.004; 0.69 −7.154; 2.19 −3.230; 3.69 −8.893; 5.19 −10.901; 6.69 1.639; 8.19 6.962; 9.69 7.292; 11.19 7.297; 12.69 7.298
```

The vacuum level less the inner cores' mean is 7.351 − (−115.227) = 122.578 eV on the first, and 7.346 − (−115.225) = 122.571 on the second.

At each point of the relaxation the driver returned the mean vacuum level and the held cores' mean potential, in eV.

| Point | Vacuum | Cores | Difference |
| --- | --- | --- | --- |
| 1 | 7.351 | −115.227 | 122.578 |
| 2 | 7.523 | −115.474 | 122.997 |
| 3 | 7.350 | −115.214 | 122.564 |
| 4 | 7.529 | −115.476 | 123.005 |
| 5 | 7.369 | −115.231 | 122.600 |
| 6 | 7.540 | −115.482 | 123.022 |
| 7 | 7.354 | −115.222 | 122.576 |
| 8 | 7.523 | −115.458 | 122.981 |

For both energies the error in eV is 0.027 for the inner cores' scatter, 0.055 for the field inside, 0.441 for the last step of the relaxation and 0.007 for the mesh, which combine as √(0.027² + 0.055² + 0.441² + 0.007²) = 0.445. The slab's highest filled level lies 0.07 eV below the crystal's valence top. Within the atoms' spheres it is 47% Re d, 30% O p and 8% Si p, with 65% on the 41% of the atoms that lie within 2.5 Å of the outermost. The slab's lowest empty level lies 0.04 eV below the crystal's conduction bottom. Within the atoms' spheres it is 47% Re d, 30% O p and 11% Si p, with 93% on the 41% of the atoms that lie within 2.5 Å of the outermost.

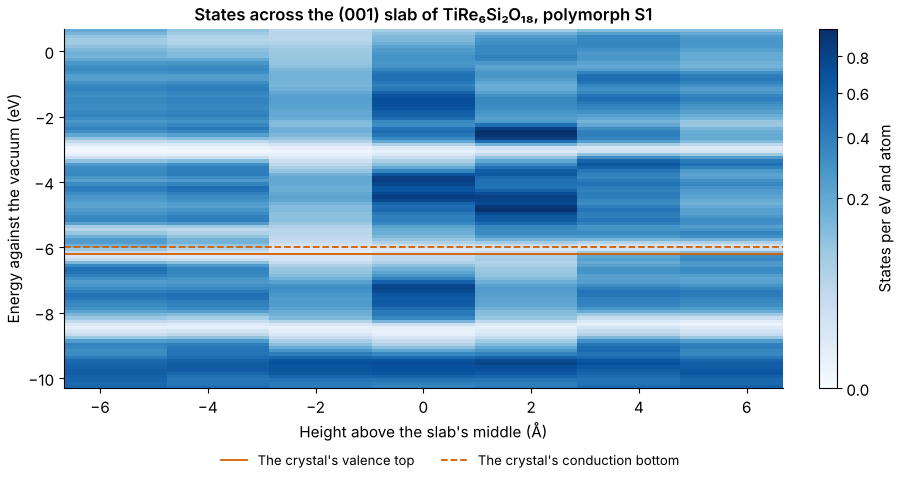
The density of states in slices across the (001) slab in r²SCAN+rVV10, counting only what lies within the atoms' spheres, with each atom shared between its two nearest slices. It comes from a 5×3×1 mesh with each level broadened by a Gaussian of 0.1 eV, so edges are blurred and a wide band can show false dips. The colour scale is stretched at its low end, so that faint states show.

These are the states per eV and atom near the edges, by slices of height in Å. Energies are in eV from the crystal's valence top.

| Energy | −6.7 to −4.8 | −4.8 to −2.9 | −2.9 to −1.0 | −1.0 to 1.0 | 1.0 to 2.9 | 2.9 to 4.8 | 4.8 to 6.7 |
| --- | --- | --- | --- | --- | --- | --- | --- |
| −2.47 | 0.028 | 0.039 | 0.009 | 0.003 | 0.012 | 0.054 | 0.028 |
| −2.27 | 0.002 | 0.003 | 0.001 | 0.002 | 0.003 | 0.012 | 0.006 |
| −2.07 | 0.035 | 0.026 | 0.053 | 0.142 | 0.037 | 0.006 | 0.004 |
| −1.87 | 0.142 | 0.132 | 0.168 | 0.433 | 0.118 | 0.087 | 0.087 |
| −1.67 | 0.299 | 0.338 | 0.219 | 0.494 | 0.158 | 0.282 | 0.254 |
| −1.47 | 0.370 | 0.399 | 0.255 | 0.634 | 0.218 | 0.391 | 0.351 |
| −1.27 | 0.460 | 0.485 | 0.268 | 0.659 | 0.229 | 0.446 | 0.415 |
| −1.07 | 0.329 | 0.348 | 0.317 | 0.802 | 0.249 | 0.402 | 0.360 |
| −0.87 | 0.250 | 0.264 | 0.227 | 0.582 | 0.171 | 0.248 | 0.224 |
| −0.67 | 0.396 | 0.340 | 0.122 | 0.276 | 0.102 | 0.232 | 0.243 |
| −0.47 | 0.480 | 0.368 | 0.090 | 0.166 | 0.088 | 0.298 | 0.340 |
| −0.27 | 0.134 | 0.108 | 0.029 | 0.058 | 0.055 | 0.194 | 0.265 |
| −0.07 | 0.009 | 0.007 | 0.009 | 0.032 | 0.059 | 0.206 | 0.308 |
| 0.13 | 0.082 | 0.047 | 0.005 | 0.007 | 0.009 | 0.016 | 0.022 |
| 0.33 | 0.249 | 0.154 | 0.026 | 0.058 | 0.077 | 0.055 | 0.057 |
| 0.53 | 0.168 | 0.102 | 0.038 | 0.138 | 0.254 | 0.274 | 0.310 |
| 0.73 | 0.047 | 0.036 | 0.044 | 0.182 | 0.337 | 0.293 | 0.284 |
| 0.93 | 0.224 | 0.251 | 0.093 | 0.348 | 0.506 | 0.387 | 0.304 |
| 1.13 | 0.345 | 0.394 | 0.109 | 0.387 | 0.638 | 0.397 | 0.267 |
| 1.33 | 0.255 | 0.291 | 0.131 | 0.514 | 0.969 | 0.459 | 0.230 |
| 1.53 | 0.217 | 0.249 | 0.151 | 0.561 | 0.751 | 0.325 | 0.164 |
| 1.73 | 0.280 | 0.335 | 0.223 | 0.847 | 0.836 | 0.403 | 0.214 |
| 1.93 | 0.397 | 0.464 | 0.173 | 0.663 | 0.573 | 0.387 | 0.252 |
| 2.13 | 0.328 | 0.378 | 0.187 | 0.782 | 0.475 | 0.469 | 0.346 |
| 2.33 | 0.281 | 0.322 | 0.191 | 0.828 | 0.524 | 0.366 | 0.233 |
| 2.53 | 0.336 | 0.407 | 0.099 | 0.366 | 0.614 | 0.442 | 0.261 |

## The alignment

| Face | Ionisation energy, r²SCAN+rVV10 (eV) | Electron affinity (eV) |
| --- | --- | --- |
| (001) | 6.19 | 5.99 |

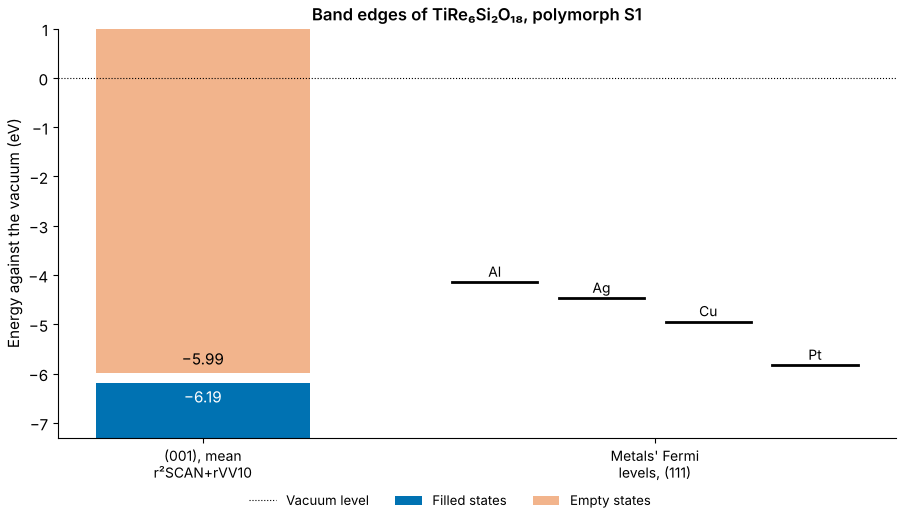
The band edges against the vacuum, face by face, beside the Fermi levels of metals as calculated in r²SCAN+rVV10. A mean is that of a slab's two unlike sides.

In r²SCAN+rVV10 the (001) slab has no state as much as 0.15 eV inside the crystal's gap, on its k-mesh.

By the Schottky–Mott rule a metal of work function Φ has a barrier of Φ less the affinity for electrons, and of the ionisation energy less Φ for holes. A negative barrier means that carriers spill in. Real interfaces have states of their own, which draw the barriers toward a common value. The metals' work functions come from (111) slabs, calculated in r²SCAN+rVV10 by the same method. For each, the Fermi level and the planar average were:

```
Al, 9 layers, 20×20×1 mesh

 E-fermi :   4.0038     XC(G=0):  -7.6679     alpha+bet : -9.9940

−14.64 8.146; −13.14 8.146; −11.64 8.032; −10.14 3.371; −8.64 −3.695; −7.14 −11.490; −5.64 3.044; −4.14 −6.661; −2.64 −9.401; −1.14 3.188; 0.36 −9.142; 1.86 −6.858; 3.36 3.047; 4.86 −11.383; 6.36 −4.547; 7.86 2.814; 9.36 −13.411; 10.86 7.278; 12.36 8.130; 13.86 8.147; 15.36 8.145
```

So Al has 8.146 − (4.004) = 4.14 eV.

```
Ag, 9 layers, 20×20×1 mesh

 E-fermi :   3.0705     XC(G=0):  -8.9833     alpha+bet : -6.3007

−15.12 7.538; −13.62 7.537; −12.12 7.489; −10.62 5.384; −9.12 −10.134; −7.62 −4.396; −6.12 2.654; −4.62 −13.264; −3.12 0.235; −1.62 −0.237; −0.12 −13.071; 1.38 2.918; 2.88 −5.026; 4.38 −9.917; 5.88 3.656; 7.38 −9.875; 8.88 −4.741; 10.38 3.585; 11.88 7.450; 13.38 7.536; 14.88 7.538
```

So Ag has 7.538 − (3.070) = 4.47 eV.

```
Cu, 10 layers, 22×22×1 mesh

 E-fermi :   1.7365     XC(G=0):  -9.4817     alpha+bet : -7.3724

−14.81 6.679; −13.31 6.674; −11.81 6.627; −10.31 4.255; −8.81 −5.879; −7.31 −8.695; −5.81 −1.137; −4.31 0.255; −2.81 −7.567; −1.31 −7.301; 0.19 0.661; 1.69 −1.623; 3.19 −9.003; 4.69 −5.147; 6.19 1.355; 7.69 −3.765; 9.19 −9.046; 10.69 5.743; 12.19 6.656; 13.69 6.675; 15.19 6.680
```

So Cu has 6.679 − (1.736) = 4.94 eV.

```
Pt, 9 layers, 20×20×1 mesh

 E-fermi :   4.3449     XC(G=0): -10.1580     alpha+bet : -9.2344

−14.69 10.172; −13.19 10.170; −11.69 10.127; −10.19 6.765; −8.69 −10.223; −7.19 −10.721; −5.69 3.965; −4.19 −12.144; −2.69 −10.215; −1.19 3.995; 0.31 −12.902; 1.81 −9.117; 3.31 3.831; 4.81 −13.684; 6.31 −8.427; 7.81 4.113; 9.31 −14.334; 10.81 9.616; 12.31 10.164; 13.81 10.171; 15.31 10.172
```

So Pt has 10.172 − (4.345) = 5.83 eV.

The barriers are those on (001), as the mean of its two sides, in r²SCAN+rVV10, whose ionisation energy is 6.19 eV and affinity 5.99 eV.

| Metal | Φ on (111) (eV) | Barrier for electrons (eV) | Barrier for holes (eV) |
| --- | --- | --- | --- |
| Al | 4.14 | −1.85 | 2.04 |
| Ag | 4.47 | −1.52 | 1.72 |
| Cu | 4.94 | −1.05 | 1.24 |
| Pt | 5.83 | −0.16 | 0.36 |

## Wall times

VASP, r²SCAN+rVV10: the crystal of 27 atoms on a 6×6×2 mesh took 16 minutes on a machine with 16 CPU cores.

## Result

On (001), the lowest of the faces that give band edges in DFT, the ionisation energy is 6.19 ± 0.45 eV and the electron affinity 5.99 ± 0.45 eV in r²SCAN+rVV10, with a gap of 0.20 eV. These are the means of its two unlike sides. The error in eV is 0.027 for the inner cores' scatter, 0.055 for the field inside, 0.441 for the last step of the relaxation and 0.007 for the mesh, which combine as √(0.027² + 0.055² + 0.441² + 0.007²) = 0.445, and leaves out the functional's own.

By the Schottky–Mott rule, which ignores the interface's own states, the barrier for electrons from Al is none, and that for holes from Pt is 0.36 eV. Water's redox levels weren't simulated, so nothing is claimed about splitting it.



## Limits

The faces are clean and in vacuum. Water, adsorbates or another termination add dipoles, which would move these levels. Spin–orbit coupling is left out, and would move an edge that lies on a heavy element. (103) gives no band edges, since its slab has no gap, so the face's own states set the potential inside it. (102) gives no band edges, since its slab has no gap, so the face's own states set the potential inside it. There is no hybrid correction, since its run on the slab didn't finish, so the gap is probably too narrow and the ionisation energy too small. The (001) slab's highest filled level is 47% Re d, so spin–orbit coupling could move that edge, and the gap and barriers that rest on it. The (001) slab's lowest empty level is 47% Re d, so spin–orbit coupling could move that edge, and the gap and barriers that rest on it.

Further known sources of error: an incomplete relaxation.
